# The orderings of LiAgH2O2 on framework F2

The nominal charges in LiAgH2O2 are Li +1, Ag +1, H +1 and O -2. This lists ways in which its elements can be arranged on one framework, each relaxed, atoms and cell together. These energies come from a learned interatomic potential, not from DFT, and are for static structures at zero pressure.

Framework F2 was taken from state S8. In its cell of 48 atoms, H and Ag share sites, which gives 735471 arrangements. With the shared sites taken as alike it has space group P1, and 1 symmetry operations map the cell on itself. 722 distinct ones were relaxed. A lattice cluster expansion proposed most of them, by importance sampling, but every energy is the potential's own. In 428 the atoms left the framework as they relaxed.

The mean cell, in Å and degrees: a 3.855, b 12.004, c 11.853, α 96.0, β 90.5, γ 90.7
Its other atoms, in fractional coordinates:
Li 0.262 0.589 0.453
Li 0.788 0.436 0.088
Li 0.749 0.085 0.443
Li 0.272 0.955 0.104
Li 0.781 0.598 0.958
Li 0.275 0.442 0.601
Li 0.298 0.097 0.962
Li 0.749 0.954 0.592
O 0.786 0.646 0.401
O 0.783 0.899 0.146
O 0.329 0.118 0.124
O 0.287 0.143 0.377
O 0.278 0.388 0.134
O 0.276 0.416 0.437
O 0.845 0.610 0.132
O 0.712 0.925 0.426
O 0.331 0.656 0.916
O 0.299 0.905 0.655
O 0.799 0.117 0.604
O 0.704 0.160 0.894
O 0.719 0.388 0.660
O 0.829 0.435 0.930
O 0.224 0.603 0.624
O 0.207 0.935 0.933
The shared sites:
1 0.270 0.407 0.269
2 0.291 0.135 0.294
3 0.761 0.911 0.266
4 0.810 0.623 0.281
5 0.756 0.740 0.412
6 0.188 0.616 0.135
7 0.272 0.232 0.401
8 0.346 0.894 0.417
9 0.747 0.384 0.425
10 0.789 0.795 0.123
11 0.706 0.127 0.144
12 0.291 0.281 0.125
13 0.761 0.407 0.767
14 0.734 0.143 0.793
15 0.266 0.920 0.774
16 0.289 0.630 0.790
17 0.298 0.771 0.930
18 0.874 0.615 0.631
19 0.731 0.257 0.907
20 0.935 0.930 0.934
21 0.124 0.433 0.924
22 0.275 0.789 0.646
23 0.147 0.122 0.625
24 0.747 0.282 0.638

Each line gives the elements on the shared sites in that order, the space group before relaxing if it isn't P1, the number of arrangements that symmetry makes the same as this one, the relaxed volume in Å³/atom, and the energy in meV per atom above the lowest state of LiAgH2O2 that the search found. These are the 100 lowest of the 722, in no order.

H Ag Ag Ag H H H H H H H H Ag Ag Ag Ag H Ag H H H H H H, ×1, 10.33, +42.4, left the framework
Ag Ag Ag H H H H H H Ag H H Ag Ag Ag Ag H H H H H H H H, ×1, 10.38, +28.9
Ag Ag Ag Ag H H H H H H H H Ag Ag H Ag H H Ag H H H H H, ×1, 10.43, +40.5
H H H H H Ag Ag Ag H H H Ag H H H H Ag H Ag H H Ag H Ag, ×1, 10.06, +38.6, left the framework
Ag Ag Ag Ag H H H H H H H H Ag Ag H Ag Ag H H H H H H H, ×1, 10.39, +29.8
H H Ag H Ag H Ag H H H H Ag H H Ag H H H Ag H H Ag H Ag, ×1, 10.35, +40.8
Ag Ag Ag Ag H H H H H Ag H H H Ag Ag Ag H H H H H H H H, ×1, 10.17, +36.7
Ag Ag Ag H Ag H H H H H H H H H H H Ag H Ag H H Ag H Ag, ×1, 10.46, +37.2
Ag Ag Ag Ag H H H H H H H H Ag Ag H H Ag H H H H Ag H H, ×1, 10.41, +20.3
Ag H Ag Ag H H H H Ag H H H Ag Ag Ag Ag H H H H H H H H, ×1, 10.19, +41.3
H H H H H H Ag H H Ag H Ag H H Ag Ag Ag H Ag H H H H Ag, ×1, 10.39, +40.1
Ag Ag Ag Ag H H H H H H H Ag Ag Ag H Ag H H H H H H H H, ×1, 10.17, +37.1
Ag Ag Ag Ag H H H H H H H H Ag H H H Ag H Ag H H Ag H H, ×1, 10.52, +41.7
H H Ag H Ag H H H H H H Ag Ag Ag Ag Ag H H H H H Ag H H, ×1, 10.24, +42.3
H Ag Ag Ag H H H H H Ag H H Ag Ag Ag Ag H H H H H H H H, ×1, 10.23, +40.8
Ag Ag Ag Ag H H Ag H H H H H Ag Ag H Ag H H H H H H H H, ×1, 10.14, +36.8
Ag Ag Ag Ag H H H H H H H H Ag Ag Ag Ag H H H H H H H H, ×1, 9.99, +2.4
H H H H Ag H Ag H H H H Ag Ag Ag Ag Ag H H Ag H H H H H, ×1, 10.31, +35.2
Ag Ag H Ag H H H H H H H H Ag Ag Ag Ag H H H H H H Ag H, ×1, 10.35, +43.2
Ag Ag Ag Ag H H H H H H H H Ag H Ag Ag Ag H H H H H H H, ×1, 10.23, +41.1
Ag Ag Ag Ag H H H H H H H H Ag H Ag Ag H H Ag H H H H H, ×1, 10.14, +27.8
Ag Ag Ag Ag H H H H H H H H Ag Ag Ag H H H H H H Ag H H, ×1, 10.37, +29.3
Ag Ag Ag H H H H Ag H H H H Ag Ag Ag Ag H H H H H H H H, ×1, 10.26, +42.1
Ag Ag Ag Ag H H H H H H H H Ag H Ag Ag H Ag H H H H H H, ×1, 10.05, +43.0, left the framework
Ag Ag Ag Ag H H H H H H H H Ag Ag Ag H H H H H H H H Ag, ×1, 10.36, +43.1
Ag Ag H Ag H H H H H H H H Ag Ag Ag Ag H H H H H H H Ag, ×1, 10.22, +37.4
H Ag Ag Ag H H Ag H H H H H Ag Ag Ag Ag H H H H H H H H, ×1, 10.35, +29.2
Ag Ag Ag Ag Ag H H H H H H H H H H Ag H H Ag H H H H Ag, ×1, 10.55, +42.6
Ag Ag Ag Ag H H Ag H H H H H H Ag Ag Ag H H H H H H H H, ×1, 10.50, +34.7
H H H H Ag H Ag H H Ag H Ag H H H Ag H H Ag H H Ag H Ag, ×1, 10.14, +28.2
Ag Ag Ag Ag H H H H H H Ag H Ag Ag H Ag H H H H H H H H, ×1, 10.31, +42.4
Ag Ag Ag Ag Ag H H H H H H H Ag Ag Ag H H H H H H H H H, ×1, 10.56, +38.1
Ag H Ag Ag H H Ag H H H H Ag H H H H Ag H Ag H H H H Ag, ×1, 10.25, +36.0, left the framework
H Ag Ag H Ag H H H H H H H Ag Ag Ag Ag H H H H H Ag H H, ×1, 10.32, +39.4
Ag Ag Ag Ag Ag H H H H H H H H H H H H H Ag H H Ag H Ag, ×1, 10.39, +38.6
Ag Ag Ag Ag H H H Ag H H H H Ag H Ag Ag H H H H H H H H, ×1, 10.35, +43.2
Ag Ag Ag Ag H H H H H H H Ag H Ag Ag Ag H H H H H H H H, ×1, 10.53, +37.7
H H H H Ag H Ag H H Ag H Ag Ag H H H Ag H Ag H H Ag H H, ×1, 10.17, +28.2
Ag Ag Ag H H H H H H H H Ag Ag Ag Ag Ag H H H H H H H H, ×1, 10.43, +40.2
H Ag Ag Ag H H H H H H H H Ag Ag Ag Ag Ag H H H H H H H, ×1, 10.15, +36.8
Ag H Ag Ag H Ag H H H H H H Ag Ag Ag Ag H H H H H H H H, ×1, 10.09, +42.8
Ag Ag Ag Ag H Ag H H H H H H H Ag Ag Ag H H H H H H H H, ×1, 10.34, +42.1
Ag Ag Ag Ag H H H H H H H H Ag Ag H Ag H Ag H H H H H H, ×1, 10.17, +41.7, left the framework
H H H H Ag H Ag H H Ag H Ag Ag Ag H H Ag H H H H Ag H H, ×1, 10.42, +20.0
Ag Ag Ag Ag H H H H H H H H Ag Ag H Ag H H H H Ag H H H, ×1, 10.07, +42.8, left the framework
H H H H Ag H Ag H H H H Ag Ag H H Ag H H Ag H H Ag H Ag, ×1, 10.31, +39.6
Ag Ag Ag Ag H H H H H Ag H H Ag Ag H Ag H H H H H H H H, ×1, 10.52, +37.9
H H H Ag H H Ag H H Ag H Ag H H H H Ag H Ag H H Ag H Ag, ×1, 10.15, +28.2
Ag Ag Ag H H H H H H H H H Ag Ag Ag Ag H H Ag H H H H H, ×1, 10.18, +36.7
Ag Ag Ag H H H H H H H H H Ag Ag Ag Ag Ag H H H H H H H, ×1, 10.54, +37.9
Ag Ag Ag Ag H H H H H H H H H Ag Ag Ag H H Ag H H H H H, ×1, 10.35, +28.9
Ag H Ag Ag H H H H H H H H Ag Ag Ag Ag H H Ag H H H H H, ×1, 10.53, +37.7
H Ag Ag Ag H H H H H H H Ag Ag Ag Ag Ag H H H H H H H H, ×1, 10.12, +27.6
Ag Ag Ag Ag H H H H H H H H H Ag Ag Ag H H H Ag H H H H, ×1, 10.09, +43.2, left the framework
Ag Ag Ag Ag Ag H H H H H H H Ag H Ag Ag H H H H H H H H, ×1, 10.22, +37.5
H H H H Ag H Ag H H Ag H Ag H H H H Ag H Ag H H Ag H Ag, ×1, 10.00, +3.0
Ag Ag H Ag H H H H H Ag H H Ag Ag Ag Ag H H H H H H H H, ×1, 10.15, +27.9
Ag Ag Ag Ag H H H H H Ag H H Ag Ag Ag H H H H H H H H H, ×1, 10.50, +34.6, left the framework
H H Ag Ag H H Ag H H H H Ag Ag H H H Ag H H H H Ag H Ag, ×1, 10.43, +39.4
Ag Ag Ag Ag H H H H H H H H Ag H Ag Ag H H H H H H H Ag, ×1, 10.39, +29.5
Ag Ag Ag Ag H H Ag H H H H H Ag H H Ag H H H H H H H Ag, ×1, 10.23, +43.4, left the framework
H Ag Ag Ag H H Ag H H H H Ag H H H Ag H H Ag H H H H Ag, ×1, 10.31, +34.6
Ag Ag H Ag H H H H Ag H H H Ag Ag Ag Ag H H H H H H H H, ×1, 10.06, +43.0, left the framework
H H H H Ag H Ag H H Ag H Ag H Ag Ag H H H H H H Ag H Ag, ×1, 10.51, +37.0, left the framework
Ag Ag H H Ag H H H H Ag H H Ag Ag Ag H Ag H H H H H H H, ×1, 10.48, +36.9
H H H H Ag H Ag H H Ag H Ag H H Ag H H H Ag H H Ag H Ag, ×1, 10.37, +29.8
H H H H Ag H Ag H H Ag H Ag H H Ag H Ag H H H H Ag H Ag, ×1, 10.50, +35.8
Ag Ag Ag H H H H H H H H H Ag Ag Ag Ag H H H H H Ag H H, ×1, 10.50, +35.1
Ag H Ag Ag H H H H H H H H Ag Ag Ag Ag H H H H H Ag H H, ×1, 10.14, +36.9
Ag Ag Ag Ag H H H H H H H H H Ag Ag Ag H H H H H Ag H H, ×1, 10.17, +40.9
Ag Ag Ag Ag H H H H H H H H Ag Ag H Ag H H H H H H H Ag, ×1, 10.19, +41.3
H Ag Ag Ag Ag H H H H H H H Ag Ag Ag Ag H H H H H H H H, ×1, 10.31, +40.7
Ag Ag Ag Ag H H H H H H H H Ag H H Ag Ag H H H H Ag H H, ×1, 10.38, +39.7
Ag H H H Ag H Ag H H Ag H Ag H H H H H H Ag H H Ag H Ag, ×1, 10.17, +37.4
Ag Ag Ag Ag H H H H H H H H Ag Ag H Ag H H H H H Ag H H, ×1, 10.14, +28.2
Ag Ag Ag Ag H H H H H H H H H Ag Ag Ag H H H H H H H Ag, ×1, 10.16, +28.1
Ag Ag H H Ag H H H H H H H Ag Ag Ag Ag H H H H H Ag H H, ×1, 10.45, +35.3
Ag H Ag Ag H H H H H H H H Ag Ag Ag Ag H H H H H H H Ag, ×1, 10.50, +35.1
Ag Ag Ag H Ag H H H H H H H Ag Ag Ag H H H H H H Ag H H, ×1, 10.58, +37.5
Ag Ag Ag H H H H H H H H H Ag Ag Ag Ag H H H H H H H Ag, ×1, 10.17, +36.6
Ag Ag Ag Ag Ag H H H H H H H H Ag Ag H H H H H H Ag H H, ×1, 10.25, +43.2
H Ag Ag Ag H H H H H H H H Ag Ag Ag Ag H H H H H H H Ag, ×1, 10.55, +38.2
Ag H H H Ag H Ag H H Ag H H H H H H Ag H Ag H H Ag H Ag, ×1, 10.14, +28.3
Ag Ag Ag Ag Ag H H H H H H H H Ag Ag Ag H H H H H H H H, ×1, 10.13, +36.5
Ag H Ag Ag Ag H H H H H H H Ag Ag Ag Ag H H H H H H H H, ×1, 10.15, +41.3
Ag Ag Ag H Ag H H H H H H H Ag Ag Ag Ag H H H H H H H H, ×1, 10.15, +27.9
H H H H Ag H Ag H H H H Ag H H Ag H Ag H Ag H H Ag H Ag, ×1, 10.22, +41.5
Ag Ag H Ag H H Ag H H H H H Ag Ag Ag Ag H H H H H H H H, ×1, 10.35, +42.8
Ag Ag Ag Ag H H Ag H H H H H Ag Ag Ag H H H H H H H H H, ×1, 10.19, +37.2
Ag Ag Ag Ag Ag H H H H H H H H Ag H H Ag H H H H Ag H H, ×1, 10.14, +34.6
Ag Ag Ag Ag H H H H H H H Ag Ag Ag Ag H H H H H H H H H, ×1, 10.14, +36.7
H H Ag H H H Ag H H H H Ag Ag H Ag Ag H H Ag H H H H Ag, ×1, 10.32, +35.3
Ag Ag H Ag H H H H H H H Ag Ag Ag Ag Ag H H H H H H H H, ×1, 10.23, +40.9
H H H H Ag H Ag H H Ag H Ag Ag H Ag Ag H H H H H H H Ag, ×1, 10.57, +36.5
Ag Ag Ag Ag H H H H H H H Ag H H H Ag H H Ag H H H H Ag, ×1, 10.25, +35.9
Ag Ag H Ag H H H H H H H H Ag Ag Ag Ag H H Ag H H H H H, ×1, 10.14, +36.7
Ag Ag Ag Ag H H H H H H H H Ag Ag Ag H H H Ag H H H H H, ×1, 10.18, +40.8
Ag Ag Ag Ag H H H H H H H H Ag Ag Ag H Ag H H H H H H H, ×1, 10.15, +28.1
Ag Ag H Ag H H H H H H H H Ag Ag Ag Ag Ag H H H H H H H, ×1, 10.50, +35.4, left the framework
H Ag H H Ag H H H H Ag H Ag H H H H Ag H Ag H H Ag H Ag, ×1, 10.14, +28.4

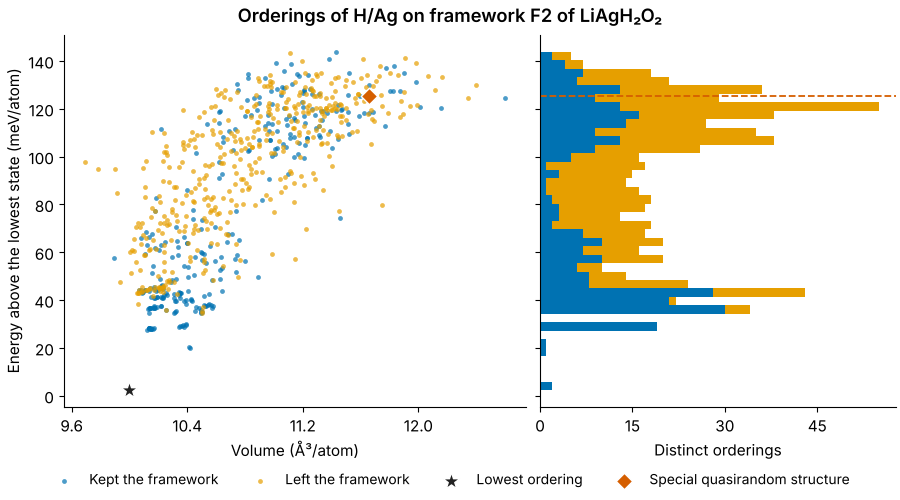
A sample of 722 orderings of H/Ag in the 48-atom cell of framework F2, weighted towards low energies, lies from +2.4 to +143.9 meV/atom once relaxed. The special quasirandom structure lies at +125.4. In 428 the atoms left the framework.
